# Inelastic neutron scattering: Dy3V3Pb2F32, polymorph S1

The nominal charges in Dy3V3Pb2F32 are Dy +3, V +5, Pb +4 and F -1.

The phonons here are calculated in the learned interatomic potential that was used for the structure search.

A neutron that creates a phonon loses that phonon's energy, so the scattering at each momentum transfer Q maps the spectrum. For one mode of angular frequency ω and eigenvector e, the strength is |Σ b·exp(−Q·U·Q/2)·(Q·e)/√m|²·(n + 1)·ħ/(2ω). Σ runs over the primitive cell's N atoms, b is the natural element's coherent scattering length in pymatgen's table, U the atom's mean square displacement, m its mass and n the mode's occupation. The dynamical matrix is taken at Q with the atoms' positions in its phases, so e already holds the phase factor through which the atoms interfere. S(Q, E) is the sum of the strengths in an energy bin, averaged over the directions of Q, and divided by N and by the bin's width. Modes under 0.1 THz are left out.

Polymorph S1's values are those of ordering F2-1 (P1, 40 atoms) alone. It stands for 100% of the weight at 300 K, which is its own and that of any other orderings that weren't calculated and are assigned to it. It is periodic, so disorder among the sites isn't included. In DFT S1 relaxes to the same structure as F2-1, so their shares are added.

## Polymorph S1

The phonons are the learned potential's, from a supercell of 2640 atoms. In each of 40 shells of Q, 0.25 1/Å thick, 100 vectors were drawn at random. The table gives S(Q, E) in thousandths of fm² per meV and atom, averaged over ranges of Q in 1/Å. Empty rows are skipped. Below the optical modes the scattering comes from few of the vectors, and is the least sure. Warming fills the low modes, but its thermal factor also weakens every one-phonon line, so the warm spectrum can lie under the cold one at high energies.

| Energy (meV) | 20 K, Q 0 to 2 | 20 K, Q 2 to 4 | 20 K, Q 4 to 6 | 20 K, Q 6 to 8 | 20 K, Q 8 to 10 | 300 K, Q 2 to 10 |
| --- | --- | --- | --- | --- | --- | --- |
| 0.0 to 2.6 | 2.1 | 28.3 | 37.2 | 136.1 | 148.7 | 503.1 |
| 2.6 to 5.2 | 4.1 | 49.1 | 106.2 | 216.3 | 287.7 | 561.5 |
| 5.2 to 7.8 | 4.2 | 71.9 | 150.3 | 255.6 | 389.2 | 447.7 |
| 7.8 to 10.5 | 3.5 | 59.1 | 133.5 | 242.9 | 328.0 | 301.1 |
| 10.5 to 13.1 | 3.8 | 62.6 | 141.5 | 245.3 | 350.6 | 256.8 |
| 13.1 to 15.7 | 3.1 | 43.7 | 98.8 | 172.9 | 243.7 | 158.2 |
| 15.7 to 18.3 | 2.9 | 35.1 | 85.5 | 148.4 | 218.9 | 127.9 |
| 18.3 to 20.9 | 2.2 | 26.6 | 66.5 | 115.7 | 166.9 | 88.1 |
| 20.9 to 23.5 | 1.5 | 20.6 | 51.1 | 86.1 | 126.1 | 61.0 |
| 23.5 to 26.2 | 1.9 | 21.4 | 55.0 | 92.1 | 134.0 | 58.3 |
| 26.2 to 28.8 | 2.3 | 20.3 | 51.1 | 87.8 | 126.0 | 50.8 |
| 28.8 to 31.4 | 1.9 | 13.6 | 35.5 | 61.8 | 88.8 | 36.3 |
| 31.4 to 34.0 | 1.9 | 11.5 | 29.8 | 52.0 | 72.2 | 29.7 |
| 34.0 to 36.6 | 1.7 | 8.9 | 22.0 | 41.2 | 58.4 | 22.0 |
| 36.6 to 39.2 | 3.8 | 15.0 | 38.3 | 69.4 | 99.9 | 31.5 |
| 39.2 to 41.8 | 4.2 | 15.0 | 39.7 | 71.4 | 98.6 | 30.4 |
| 41.8 to 44.5 | 3.5 | 11.1 | 30.7 | 56.7 | 77.6 | 25.1 |
| 44.5 to 47.1 | 0.1 | 0.7 | 1.8 | 3.5 | 4.9 | 1.7 |
| 47.1 to 49.7 | 0.5 | 2.9 | 8.9 | 14.9 | 20.1 | 7.8 |
| 49.7 to 52.3 | 0.9 | 5.4 | 16.3 | 26.5 | 40.1 | 14.4 |
| 52.3 to 54.9 | 0.6 | 3.7 | 11.2 | 20.1 | 26.8 | 9.8 |
| 54.9 to 57.5 | 0.8 | 5.0 | 13.7 | 23.1 | 35.0 | 11.9 |
| 57.5 to 60.1 | 0.5 | 3.0 | 7.9 | 14.6 | 20.6 | 6.9 |
| 60.1 to 62.8 | 0.6 | 2.7 | 7.1 | 12.3 | 18.9 | 6.4 |
| 62.8 to 65.4 | 0.4 | 1.4 | 4.1 | 6.6 | 9.8 | 3.5 |
| 65.4 to 68.0 | 0.3 | 1.4 | 3.9 | 6.4 | 9.5 | 3.3 |
| 68.0 to 70.6 | 0.4 | 1.8 | 4.9 | 7.1 | 12.0 | 3.8 |
| 70.6 to 73.2 | 0.6 | 1.9 | 5.5 | 9.0 | 13.4 | 4.5 |
| 73.2 to 75.8 | 0.7 | 2.4 | 6.4 | 12.0 | 16.9 | 5.3 |
| 75.8 to 78.5 | 0.5 | 1.4 | 3.8 | 7.1 | 10.9 | 3.2 |
| 78.5 to 81.1 | 0.0 | 0.0 | 0.0 | 0.0 | 0.0 | 0.0 |
| 83.7 to 86.3 | 0.4 | 1.6 | 3.9 | 6.9 | 10.0 | 2.4 |
| 86.3 to 88.9 | 0.1 | 0.3 | 0.8 | 1.5 | 2.2 | 0.6 |
| 91.5 to 94.1 | 0.2 | 1.3 | 3.4 | 6.3 | 9.0 | 2.2 |
| 94.1 to 96.8 | 0.4 | 1.9 | 5.2 | 9.2 | 12.8 | 3.2 |
| 96.8 to 99.4 | 0.1 | 1.0 | 2.6 | 4.3 | 6.3 | 1.7 |
| 99.4 to 102.0 | 0.1 | 0.9 | 2.2 | 3.8 | 5.6 | 1.4 |
| 102.0 to 104.6 | 0.1 | 0.4 | 0.9 | 1.5 | 2.2 | 0.6 |

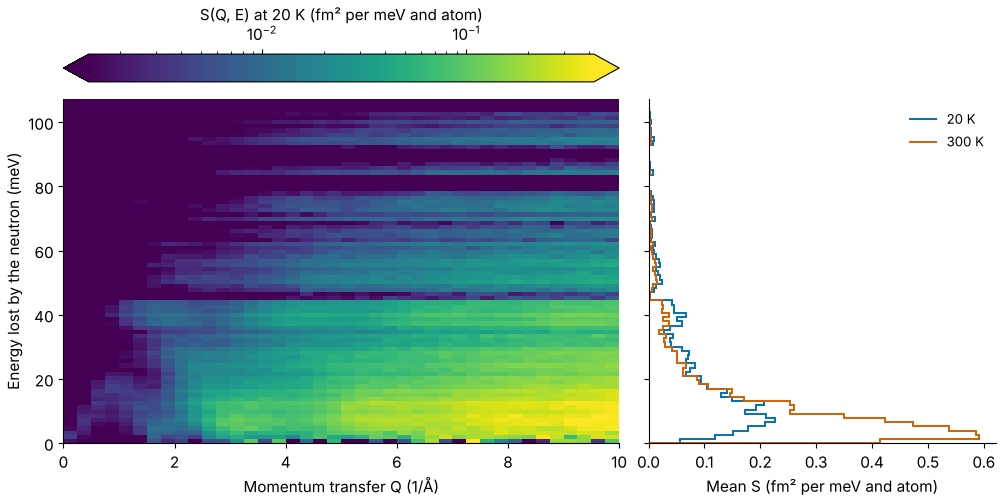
The coherent one-phonon scattering by a powder of S1 at 20 K (left, on a logarithmic scale), and its mean over Q from 2 to 10 1/Å at two temperatures (right). The speckle comes from sampling 100 vectors in each shell of Q.

These are the peaks of the mean spectrum at 20 K. A peak is a bin, 1.31 meV wide, that stands over three combined standard errors above the dip between it and any higher one. The search starts after the first bin that lies wholly above 0.1 THz, and at most the ten highest are listed.

| Energy (meV) | THz | S (fm² per meV and atom) | Standard error of S over ten batches of directions |
| --- | --- | --- | --- |
| 7.2 | 1.74 | 0.2256 | ±0.0038 |
| 12.4 | 3.00 | 0.2069 | ±0.0015 |
| 16.3 | 3.95 | 0.1397 | ±0.0011 |
| 24.2 | 5.85 | 0.0838 | ±0.0006 |
| 28.1 | 6.80 | 0.0726 | ±0.0009 |
| 33.3 | 8.06 | 0.0444 | ±0.0009 |
| 37.3 | 9.01 | 0.0606 | ±0.0009 |
| 39.9 | 9.64 | 0.0668 | ±0.0008 |
| 50.3 | 12.17 | 0.0235 | ±0.0004 |
| 55.6 | 13.44 | 0.0200 | ±0.0003 |

## Limits

As a test, six supercells were drawn from the harmonic phonons' own distribution of displacements, with zero-point motion. This is the rms force that the harmonic constants miss in them, as a share of the whole, at the first of 100, 300 and 600 K where it passes 40%. The test's supercell is smaller than the phonons', and has harmonic constants of its own. A large share need not shift an element's mean frequency much.

| T (K) | All atoms of S1 | F | V | Dy | Pb |
| --- | --- | --- | --- | --- | --- |
| 600 | 46% | 49% | 40% | 44% | 43% |

The bars cover the sampling alone. Incoherent scattering, absorption, scattering by several phonons and the modes' widths are left out, as is which Q and E an instrument can reach. In S1 46% of the rms force at 600 K isn't harmonic, so its values at that temperature and above are rough. No separate long-range electric term is added to the phonons, so the splitting of longitudinal from transverse optical modes is missing at Γ and rough near it. Neutrons are strongly absorbed by natural Dy, and that absorption is left out.
